# The melt: density, structure, diffusion, conductivity and viscosity: MgHg2B12O21, polymorph F1

The nominal charges in MgHg2B12O21 are Mg +2, Hg +2, B +3 and O -2.

Classical molecular dynamics of the melt in a learned interatomic potential, with diffusion from mean squared displacements and viscosity from the Green–Kubo relation. A melt has no memory of a polymorph, so this holds for the composition. The box holds 432 atoms for 82 ps, so the melt cannot part into two liquids or lose a gas as a real one might, and diffusion in so small a box is somewhat too slow. The nuclei are classical, and the potential has no explicit electrons.

A box of 432 atoms was melted at 2320 K and drawn out into a cube. Copies were run at 1.05, 1.2 and 1.35 times 1460 K, a working value that was set from the runs on polymorph F1 and is not a melting point. Each settled for 12 ps and was measured for 20 ps at zero pressure, and then ran for 50 ps at its mean volume with a weak thermostat. The time step was 2 fs.

A run is left out if it swelled to over 2.5 times the volume of the crystal at rest, as when something boils off, or if its volume drifted steadily by over 6% from the first three tenths of the measured stretch to the last three. So is any run hotter than one that swelled.

| T (K) | Volume over the crystal's | Drift (%) | Kept |
| --- | --- | --- | --- |
| 1530 | 1.33 ± 0.01 | 0.8 | yes |
| 1750 | 1.41 ± 0.02 | -2.6 | yes |
| 1970 | 1.41 ± 0.02 | 3.8 | yes |

At 1970 K the volume still changed by over 3%, so the values there are rough.

## Density and heat capacity

The enthalpy is measured from the crystal at rest, whose volume is 10.66 Å³ per atom. Errors are from five blocks, and are doubled, since a melt's blocks are correlated. The density is 1.66054 × 24.755/V, where 24.755 is the mean atomic mass.

| T set (K) | T found (K) | Enthalpy (meV/atom) | V (Å³/atom) | Density (g/cm³) |
| --- | --- | --- | --- | --- |
| 1530 | 1534 | 494.6 ± 7.3 | 14.13 ± 0.08 | 2.909 ± 0.016 |
| 1750 | 1747 | 562.1 ± 7.5 | 14.99 ± 0.23 | 2.743 ± 0.043 |
| 1970 | 1965 | 627.1 ± 9.1 | 15.01 ± 0.24 | 2.738 ± 0.043 |

A melt that is still settling, or boiling, shows a drift. These are successive tenths of each measured stretch, as the enthalpy and V.

| Tenth | 1530 K | 1750 K | 1970 K |
| --- | --- | --- | --- |
| 1 | 492.7, 14.41 | 555.0, 14.88 | 622.3, 14.75 |
| 2 | 513.4, 13.82 | 544.9, 15.12 | 623.8, 14.67 |
| 3 | 504.6, 13.99 | 571.2, 15.16 | 640.6, 14.79 |
| 4 | 499.5, 14.06 | 567.7, 15.41 | 631.7, 14.94 |
| 5 | 492.9, 13.76 | 563.4, 15.31 | 606.4, 14.94 |
| 6 | 493.0, 14.40 | 552.6, 14.99 | 616.0, 14.87 |
| 7 | 478.2, 14.30 | 558.9, 15.01 | 627.7, 15.29 |
| 8 | 488.6, 14.08 | 567.2, 14.80 | 638.4, 15.25 |
| 9 | 489.2, 14.09 | 578.9, 14.77 | 635.4, 15.01 |
| 10 | 493.9, 14.39 | 561.3, 14.43 | 628.8, 15.62 |

A straight line's slope is Σ (T − T̄) y / Σ (T − T̄)², with the temperatures found, and its error is from the points' errors or their scatter, whichever is larger. With y = ln V the expansion is 13.02/92885 = 140 ± 78 × 10⁻⁶/K, and with y the enthalpy the heat capacity is 28556/92885 = 0.3074 meV/K per atom, or 3.57 ± 0.31 k.

## Structure

g(r) is the density of one element's atoms at a distance r from another's, over their mean density. It was gathered in steps of 0.05 Å, and is printed in steps of 0.1 Å from the first that isn't empty.

At 1530 K:

| r (Å) | B–B | B–O | B–Mg | B–Hg | O–O | O–Mg | O–Hg | Mg–Mg | Mg–Hg | Hg–Hg |
| --- | --- | --- | --- | --- | --- | --- | --- | --- | --- | --- |
| 1.15 | 0 | 0.05 | 0 | 0 | 0 | 0 | 0 | 0 | 0 | 0 |
| 1.25 | 0 | 3.55 | 0 | 0 | 0 | 0 | 0 | 0 | 0 | 0 |
| 1.35 | 0 | 15.34 | 0 | 0 | 0 | 0 | 0 | 0 | 0 | 0 |
| 1.45 | 0 | 9.35 | 0 | 0 | 0 | 0 | 0 | 0 | 0 | 0 |
| 1.55 | 0 | 1.88 | 0 | 0 | 0 | 0 | 0 | 0 | 0 | 0 |
| 1.65 | 0 | 0.28 | 0 | 0 | 0 | 0.09 | 0 | 0 | 0 | 0 |
| 1.75 | 0 | 0.07 | 0 | 0 | 0 | 0.86 | 0.02 | 0 | 0 | 0 |
| 1.85 | 0 | 0.02 | 0 | 0 | 0 | 3.25 | 0.88 | 0 | 0 | 0 |
| 1.95 | 0.01 | 0.02 | 0 | 0 | 0 | 4.82 | 2.95 | 0 | 0 | 0 |
| 2.05 | 0.07 | 0.01 | 0 | 0 | 0.05 | 4.30 | 3.06 | 0 | 0 | 0 |
| 2.15 | 0.34 | 0.02 | 0.01 | 0 | 0.50 | 2.97 | 1.63 | 0 | 0 | 0 |
| 2.25 | 1.23 | 0.03 | 0.16 | 0 | 2.25 | 1.88 | 0.83 | 0 | 0 | 0 |
| 2.35 | 3.02 | 0.06 | 0.36 | 0.01 | 4.15 | 1.27 | 0.60 | 0.20 | 0 | 0 |
| 2.45 | 3.78 | 0.12 | 0.72 | 0.07 | 3.61 | 0.82 | 0.57 | 0.09 | 0 | 0 |
| 2.55 | 3.19 | 0.24 | 1.15 | 0.25 | 1.59 | 0.67 | 0.66 | 0.50 | 0.04 | 0 |
| 2.65 | 1.87 | 0.46 | 1.50 | 0.59 | 0.62 | 0.51 | 0.68 | 0.76 | 0.10 | 0.04 |
| 2.75 | 0.77 | 0.66 | 2.01 | 1.16 | 0.49 | 0.50 | 0.79 | 2.43 | 0.11 | 0.05 |
| 2.85 | 0.24 | 0.77 | 2.53 | 1.67 | 0.52 | 0.51 | 0.81 | 2.79 | 0.53 | 0.23 |
| 2.95 | 0.15 | 0.81 | 2.69 | 1.75 | 0.60 | 0.54 | 0.86 | 4.71 | 0.80 | 0.35 |
| 3.05 | 0.17 | 0.85 | 2.59 | 1.68 | 0.66 | 0.56 | 0.92 | 4.57 | 1.20 | 0.51 |
| 3.15 | 0.24 | 0.89 | 2.34 | 1.54 | 0.70 | 0.71 | 0.91 | 4.30 | 1.38 | 0.74 |
| 3.25 | 0.32 | 0.97 | 1.82 | 1.27 | 0.72 | 0.72 | 0.91 | 4.23 | 1.95 | 1.05 |
| 3.35 | 0.39 | 1.07 | 1.30 | 1.13 | 0.72 | 0.81 | 0.94 | 4.27 | 2.12 | 1.14 |
| 3.45 | 0.48 | 1.31 | 1.00 | 1.12 | 0.72 | 0.86 | 0.93 | 3.49 | 2.05 | 1.19 |
| 3.55 | 0.58 | 1.62 | 0.80 | 1.01 | 0.75 | 0.97 | 0.90 | 3.43 | 2.16 | 1.31 |
| 3.65 | 0.67 | 1.63 | 0.68 | 1.05 | 0.77 | 1.00 | 0.93 | 2.39 | 1.79 | 1.43 |
| 3.75 | 0.73 | 1.33 | 0.54 | 1.10 | 0.81 | 1.09 | 0.93 | 1.65 | 1.59 | 1.53 |
| 3.85 | 0.83 | 0.99 | 0.56 | 1.04 | 0.90 | 1.22 | 0.98 | 1.61 | 1.61 | 1.17 |
| 3.95 | 0.92 | 0.85 | 0.56 | 1.05 | 0.99 | 1.27 | 1.07 | 1.35 | 1.24 | 1.33 |
| 4.05 | 1.01 | 0.83 | 0.63 | 1.06 | 1.09 | 1.48 | 1.19 | 0.79 | 1.07 | 1.17 |
| 4.15 | 1.10 | 0.84 | 0.62 | 1.06 | 1.11 | 1.45 | 1.28 | 0.53 | 0.93 | 1.17 |
| 4.25 | 1.14 | 0.85 | 0.71 | 0.98 | 1.15 | 1.35 | 1.26 | 0.66 | 0.82 | 1.25 |
| 4.35 | 1.21 | 0.86 | 0.70 | 0.96 | 1.16 | 1.24 | 1.17 | 0.49 | 0.83 | 1.13 |
| 4.45 | 1.22 | 0.89 | 0.78 | 1.01 | 1.19 | 1.07 | 1.14 | 0.55 | 0.80 | 1.03 |
| 4.55 | 1.26 | 0.92 | 0.94 | 1.02 | 1.22 | 1.00 | 1.07 | 0.37 | 0.76 | 1.10 |
| 4.65 | 1.32 | 0.96 | 0.98 | 1.04 | 1.20 | 0.95 | 1.04 | 0.55 | 0.75 | 1.06 |
| 4.75 | 1.31 | 0.95 | 1.10 | 1.07 | 1.12 | 0.92 | 1.08 | 0.65 | 0.70 | 0.96 |
| 4.85 | 1.26 | 0.99 | 1.12 | 1.06 | 1.03 | 0.89 | 1.04 | 0.55 | 0.74 | 0.89 |
| 4.95 | 1.18 | 1.01 | 1.19 | 1.12 | 0.96 | 0.88 | 1.05 | 0.57 | 0.72 | 0.95 |
| 5.05 | 1.05 | 1.04 | 1.16 | 1.11 | 0.93 | 0.86 | 1.06 | 0.74 | 0.88 | 0.94 |
| 5.15 | 0.95 | 1.05 | 1.14 | 1.14 | 0.94 | 0.89 | 0.99 | 0.83 | 0.98 | 0.79 |
| 5.25 | 0.92 | 1.07 | 1.22 | 1.10 | 0.94 | 0.91 | 0.98 | 0.88 | 1.09 | 0.91 |
| 5.35 | 0.91 | 1.07 | 1.12 | 1.08 | 0.95 | 0.93 | 1.01 | 0.96 | 0.98 | 0.87 |
| 5.45 | 0.92 | 1.07 | 1.12 | 1.05 | 0.96 | 0.94 | 0.96 | 0.95 | 0.97 | 0.78 |
| 5.55 | 0.95 | 1.08 | 0.99 | 1.00 | 0.94 | 0.94 | 0.95 | 1.02 | 1.14 | 0.78 |
| 5.65 | 0.94 | 1.07 | 1.03 | 0.98 | 0.96 | 0.98 | 0.96 | 1.08 | 1.10 | 0.90 |
| 5.75 | 0.94 | 1.07 | 0.93 | 0.96 | 0.96 | 1.03 | 0.95 | 1.24 | 1.39 | 0.96 |
| 5.85 | 0.96 | 1.06 | 0.92 | 0.97 | 0.97 | 0.99 | 0.94 | 0.99 | 1.31 | 0.90 |
| 5.95 | 0.96 | 1.03 | 0.93 | 0.96 | 0.99 | 1.04 | 0.97 | 0.87 | 1.33 | 0.93 |

At 1750 K:

| r (Å) | B–B | B–O | B–Mg | B–Hg | O–O | O–Mg | O–Hg | Mg–Mg | Mg–Hg | Hg–Hg |
| --- | --- | --- | --- | --- | --- | --- | --- | --- | --- | --- |
| 1.15 | 0 | 0.09 | 0 | 0 | 0 | 0 | 0 | 0 | 0 | 0 |
| 1.25 | 0 | 4.21 | 0 | 0 | 0 | 0 | 0 | 0 | 0 | 0 |
| 1.35 | 0 | 15.40 | 0 | 0 | 0 | 0 | 0 | 0 | 0 | 0 |
| 1.45 | 0 | 9.73 | 0 | 0 | 0 | 0 | 0 | 0 | 0 | 0 |
| 1.55 | 0 | 2.25 | 0 | 0 | 0 | 0.02 | 0 | 0 | 0 | 0 |
| 1.65 | 0 | 0.38 | 0 | 0 | 0 | 0.17 | 0 | 0 | 0 | 0 |
| 1.75 | 0 | 0.09 | 0 | 0 | 0 | 1.29 | 0.06 | 0 | 0 | 0 |
| 1.85 | 0.01 | 0.03 | 0 | 0 | 0 | 3.64 | 0.94 | 0 | 0 | 0 |
| 1.95 | 0.03 | 0.02 | 0 | 0 | 0 | 4.27 | 2.98 | 0 | 0 | 0 |
| 2.05 | 0.10 | 0.02 | 0.01 | 0 | 0.07 | 3.93 | 3.21 | 0 | 0 | 0 |
| 2.15 | 0.41 | 0.03 | 0.02 | 0 | 0.62 | 2.84 | 1.81 | 0 | 0 | 0 |
| 2.25 | 1.46 | 0.04 | 0.15 | 0 | 2.34 | 1.86 | 0.88 | 0 | 0 | 0 |
| 2.35 | 2.89 | 0.07 | 0.45 | 0.03 | 4.13 | 1.32 | 0.69 | 0 | 0 | 0 |
| 2.45 | 3.66 | 0.14 | 0.77 | 0.12 | 3.57 | 0.88 | 0.57 | 0 | 0 | 0 |
| 2.55 | 3.23 | 0.26 | 1.20 | 0.37 | 1.78 | 0.70 | 0.61 | 0.18 | 0 | 0 |
| 2.65 | 2.01 | 0.46 | 1.57 | 0.80 | 0.73 | 0.57 | 0.68 | 0.57 | 0.10 | 0.08 |
| 2.75 | 0.95 | 0.64 | 1.93 | 1.29 | 0.49 | 0.53 | 0.73 | 1.44 | 0.23 | 0.06 |
| 2.85 | 0.32 | 0.74 | 2.44 | 1.79 | 0.49 | 0.55 | 0.79 | 2.33 | 0.30 | 0.12 |
| 2.95 | 0.18 | 0.78 | 2.56 | 1.76 | 0.57 | 0.60 | 0.83 | 2.03 | 0.44 | 0.38 |
| 3.05 | 0.18 | 0.86 | 2.77 | 1.67 | 0.62 | 0.53 | 0.89 | 1.84 | 0.94 | 0.37 |
| 3.15 | 0.25 | 0.90 | 2.47 | 1.41 | 0.66 | 0.60 | 0.89 | 2.42 | 1.52 | 0.68 |
| 3.25 | 0.29 | 1.00 | 1.82 | 1.24 | 0.70 | 0.68 | 0.90 | 2.49 | 1.69 | 0.85 |
| 3.35 | 0.41 | 1.13 | 1.41 | 1.08 | 0.72 | 0.80 | 0.89 | 1.53 | 1.88 | 1.15 |
| 3.45 | 0.49 | 1.35 | 1.00 | 0.98 | 0.73 | 0.90 | 0.87 | 1.58 | 1.73 | 1.17 |
| 3.55 | 0.56 | 1.60 | 0.85 | 0.96 | 0.74 | 0.94 | 0.90 | 1.68 | 1.83 | 1.17 |
| 3.65 | 0.65 | 1.61 | 0.74 | 1.00 | 0.79 | 1.04 | 0.91 | 0.99 | 1.61 | 1.10 |
| 3.75 | 0.72 | 1.32 | 0.71 | 1.03 | 0.84 | 1.23 | 0.98 | 1.10 | 1.72 | 1.22 |
| 3.85 | 0.82 | 0.99 | 0.69 | 1.05 | 0.91 | 1.33 | 0.99 | 0.89 | 1.39 | 1.20 |
| 3.95 | 0.90 | 0.85 | 0.71 | 1.01 | 1.00 | 1.47 | 1.18 | 1.10 | 1.29 | 1.34 |
| 4.05 | 0.98 | 0.82 | 0.74 | 1.05 | 1.09 | 1.48 | 1.25 | 0.52 | 1.12 | 1.07 |
| 4.15 | 1.05 | 0.81 | 0.71 | 1.05 | 1.10 | 1.54 | 1.30 | 0.70 | 1.02 | 1.21 |
| 4.25 | 1.11 | 0.85 | 0.83 | 1.01 | 1.12 | 1.39 | 1.25 | 0.63 | 0.99 | 1.32 |
| 4.35 | 1.18 | 0.86 | 0.91 | 0.99 | 1.17 | 1.27 | 1.14 | 0.51 | 1.08 | 1.11 |
| 4.45 | 1.21 | 0.90 | 0.95 | 1.04 | 1.19 | 1.11 | 1.07 | 0.70 | 0.85 | 1.03 |
| 4.55 | 1.23 | 0.92 | 1.02 | 1.02 | 1.21 | 0.99 | 1.04 | 0.44 | 0.78 | 1.20 |
| 4.65 | 1.24 | 0.93 | 1.10 | 1.05 | 1.19 | 0.92 | 1.00 | 0.34 | 0.71 | 0.85 |
| 4.75 | 1.26 | 0.96 | 1.12 | 1.04 | 1.13 | 0.91 | 1.03 | 0.43 | 0.86 | 0.85 |
| 4.85 | 1.23 | 0.99 | 1.15 | 1.09 | 1.03 | 0.90 | 1.00 | 0.63 | 0.89 | 0.84 |
| 4.95 | 1.15 | 1.01 | 1.24 | 1.10 | 0.96 | 0.92 | 1.02 | 0.56 | 0.87 | 0.96 |
| 5.05 | 1.02 | 1.04 | 1.18 | 1.16 | 0.93 | 0.94 | 1.02 | 0.69 | 0.89 | 0.96 |
| 5.15 | 0.95 | 1.03 | 1.27 | 1.11 | 0.93 | 0.92 | 1.02 | 0.65 | 0.93 | 0.93 |
| 5.25 | 0.93 | 1.05 | 1.22 | 1.13 | 0.94 | 0.91 | 1.00 | 0.87 | 1.09 | 0.91 |
| 5.35 | 0.94 | 1.06 | 1.13 | 1.14 | 0.95 | 0.95 | 1.02 | 0.90 | 0.98 | 0.85 |
| 5.45 | 0.92 | 1.07 | 1.21 | 1.14 | 0.96 | 0.98 | 1.00 | 0.90 | 0.94 | 0.81 |
| 5.55 | 0.92 | 1.07 | 1.07 | 1.08 | 0.96 | 1.00 | 1.01 | 1.34 | 1.01 | 0.81 |
| 5.65 | 0.94 | 1.08 | 1.01 | 1.03 | 0.98 | 1.01 | 1.01 | 1.11 | 1.10 | 0.96 |
| 5.75 | 0.94 | 1.07 | 1.00 | 1.00 | 0.97 | 1.06 | 1.02 | 0.95 | 1.11 | 0.82 |
| 5.85 | 0.96 | 1.06 | 0.95 | 1.02 | 0.99 | 1.07 | 1.01 | 1.39 | 1.10 | 0.84 |
| 5.95 | 0.96 | 1.03 | 0.96 | 0.98 | 1.00 | 1.12 | 1.01 | 1.04 | 1.03 | 0.82 |

At 1970 K:

| r (Å) | B–B | B–O | B–Mg | B–Hg | O–O | O–Mg | O–Hg | Mg–Mg | Mg–Hg | Hg–Hg |
| --- | --- | --- | --- | --- | --- | --- | --- | --- | --- | --- |
| 1.15 | 0 | 0.14 | 0 | 0 | 0 | 0 | 0 | 0 | 0 | 0 |
| 1.25 | 0 | 4.80 | 0 | 0 | 0 | 0 | 0 | 0 | 0 | 0 |
| 1.35 | 0 | 14.62 | 0 | 0 | 0 | 0 | 0 | 0 | 0 | 0 |
| 1.45 | 0 | 9.45 | 0 | 0 | 0 | 0 | 0 | 0 | 0 | 0 |
| 1.55 | 0 | 2.43 | 0 | 0 | 0 | 0 | 0 | 0 | 0 | 0 |
| 1.65 | 0 | 0.45 | 0 | 0 | 0 | 0.22 | 0 | 0 | 0 | 0 |
| 1.75 | 0 | 0.09 | 0 | 0 | 0 | 1.37 | 0.07 | 0 | 0 | 0 |
| 1.85 | 0.02 | 0.03 | 0 | 0 | 0 | 3.67 | 0.95 | 0 | 0 | 0 |
| 1.95 | 0.03 | 0.02 | 0 | 0 | 0 | 4.43 | 2.66 | 0 | 0 | 0 |
| 2.05 | 0.11 | 0.02 | 0 | 0 | 0.10 | 3.79 | 2.95 | 0 | 0 | 0 |
| 2.15 | 0.46 | 0.03 | 0.06 | 0 | 0.71 | 2.53 | 2.00 | 0 | 0 | 0 |
| 2.25 | 1.31 | 0.04 | 0.15 | 0 | 2.37 | 1.68 | 1.08 | 0 | 0 | 0 |
| 2.35 | 2.54 | 0.09 | 0.46 | 0.04 | 3.78 | 1.15 | 0.69 | 0.20 | 0 | 0 |
| 2.45 | 3.42 | 0.14 | 0.75 | 0.12 | 3.41 | 0.90 | 0.74 | 0.19 | 0 | 0.05 |
| 2.55 | 3.16 | 0.24 | 1.03 | 0.40 | 1.86 | 0.69 | 0.70 | 0.17 | 0.04 | 0.02 |
| 2.65 | 2.22 | 0.41 | 1.47 | 0.78 | 0.82 | 0.56 | 0.75 | 0.48 | 0.10 | 0.12 |
| 2.75 | 1.05 | 0.56 | 1.79 | 1.25 | 0.52 | 0.57 | 0.73 | 1.66 | 0.36 | 0.19 |
| 2.85 | 0.40 | 0.69 | 2.16 | 1.58 | 0.53 | 0.49 | 0.80 | 3.17 | 0.76 | 0.35 |
| 2.95 | 0.20 | 0.78 | 2.43 | 1.76 | 0.56 | 0.54 | 0.78 | 2.69 | 0.95 | 0.46 |
| 3.05 | 0.18 | 0.87 | 2.49 | 1.60 | 0.62 | 0.52 | 0.81 | 2.35 | 1.34 | 0.74 |
| 3.15 | 0.25 | 0.97 | 2.13 | 1.58 | 0.66 | 0.63 | 0.82 | 3.17 | 1.98 | 0.86 |
| 3.25 | 0.33 | 1.07 | 1.84 | 1.36 | 0.69 | 0.69 | 0.89 | 2.39 | 1.97 | 0.95 |
| 3.35 | 0.41 | 1.17 | 1.18 | 1.18 | 0.71 | 0.76 | 0.88 | 2.25 | 1.90 | 1.03 |
| 3.45 | 0.49 | 1.36 | 0.97 | 1.07 | 0.72 | 0.82 | 0.92 | 1.88 | 2.16 | 1.13 |
| 3.55 | 0.57 | 1.54 | 0.84 | 1.01 | 0.77 | 0.89 | 0.90 | 1.95 | 2.22 | 1.36 |
| 3.65 | 0.67 | 1.53 | 0.75 | 0.94 | 0.78 | 1.04 | 0.93 | 1.08 | 1.89 | 1.28 |
| 3.75 | 0.75 | 1.29 | 0.68 | 0.96 | 0.83 | 1.15 | 0.97 | 1.31 | 1.82 | 1.32 |
| 3.85 | 0.83 | 1.01 | 0.64 | 1.01 | 0.89 | 1.22 | 1.04 | 1.00 | 1.59 | 1.38 |
| 3.95 | 0.96 | 0.84 | 0.67 | 0.95 | 1.00 | 1.36 | 1.13 | 0.85 | 1.43 | 1.32 |
| 4.05 | 1.01 | 0.81 | 0.68 | 0.96 | 1.03 | 1.41 | 1.25 | 0.84 | 1.32 | 1.29 |
| 4.15 | 1.11 | 0.82 | 0.67 | 1.00 | 1.08 | 1.38 | 1.27 | 0.63 | 1.31 | 1.10 |
| 4.25 | 1.17 | 0.83 | 0.80 | 0.95 | 1.14 | 1.34 | 1.22 | 0.80 | 1.01 | 1.06 |
| 4.35 | 1.19 | 0.85 | 0.85 | 0.96 | 1.17 | 1.23 | 1.18 | 0.49 | 0.93 | 1.08 |
| 4.45 | 1.19 | 0.90 | 0.92 | 1.03 | 1.21 | 1.09 | 1.10 | 0.67 | 0.96 | 1.12 |
| 4.55 | 1.20 | 0.91 | 0.96 | 1.03 | 1.23 | 0.96 | 1.06 | 0.55 | 0.82 | 1.01 |
| 4.65 | 1.23 | 0.94 | 1.00 | 0.99 | 1.18 | 0.97 | 1.05 | 0.56 | 0.88 | 1.09 |
| 4.75 | 1.22 | 0.97 | 1.01 | 1.06 | 1.12 | 0.90 | 1.01 | 0.56 | 0.80 | 0.89 |
| 4.85 | 1.16 | 1.01 | 1.08 | 1.05 | 1.02 | 0.87 | 1.02 | 0.61 | 0.93 | 1.02 |
| 4.95 | 1.09 | 1.01 | 1.17 | 1.05 | 0.95 | 0.89 | 1.00 | 0.47 | 0.97 | 0.97 |
| 5.05 | 1.00 | 1.04 | 1.14 | 1.11 | 0.92 | 0.93 | 1.02 | 0.58 | 0.86 | 0.92 |
| 5.15 | 0.96 | 1.06 | 1.13 | 1.11 | 0.93 | 0.88 | 0.99 | 0.78 | 0.85 | 0.89 |
| 5.25 | 0.93 | 1.07 | 1.21 | 1.10 | 0.93 | 0.94 | 0.99 | 0.79 | 1.01 | 0.93 |
| 5.35 | 0.94 | 1.06 | 1.15 | 1.11 | 0.94 | 0.93 | 1.01 | 0.72 | 0.96 | 0.89 |
| 5.45 | 0.92 | 1.07 | 1.06 | 1.08 | 0.95 | 0.94 | 0.98 | 0.83 | 1.03 | 1.07 |
| 5.55 | 0.95 | 1.07 | 1.08 | 1.08 | 0.96 | 0.99 | 0.99 | 1.04 | 1.08 | 1.02 |
| 5.65 | 0.96 | 1.06 | 0.99 | 1.03 | 0.97 | 0.98 | 0.99 | 1.04 | 1.01 | 0.85 |
| 5.75 | 0.98 | 1.06 | 1.01 | 1.01 | 0.98 | 1.01 | 1.00 | 1.04 | 1.06 | 1.09 |
| 5.85 | 0.99 | 1.03 | 0.94 | 0.98 | 1.00 | 1.03 | 1.00 | 0.82 | 1.18 | 0.91 |
| 5.95 | 1.00 | 1.01 | 0.93 | 0.99 | 0.99 | 1.04 | 0.98 | 1.13 | 1.15 | 0.93 |

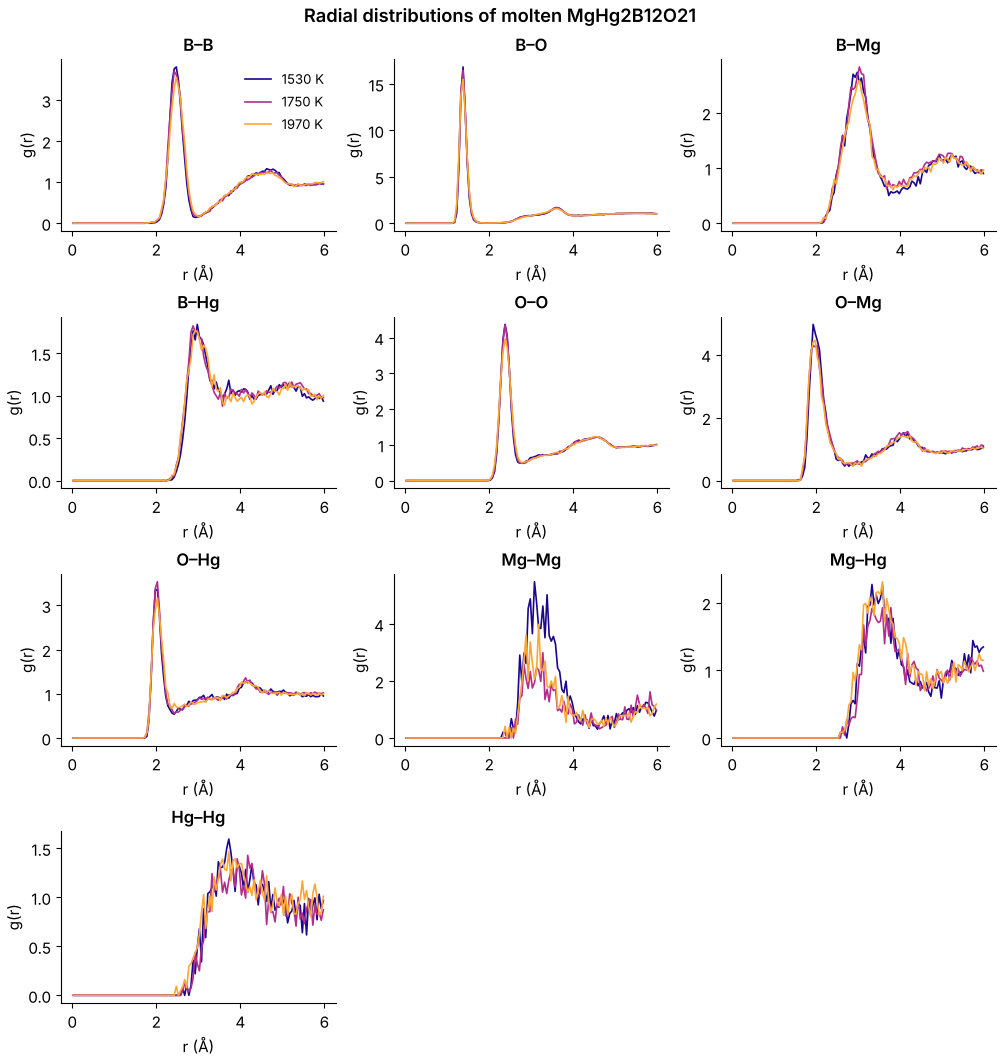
The radial distribution of each pair of elements in molten MgHg2B12O21, at 1530, 1750 and 1970 K.

The number of neighbours is the integral of 4πr²ρ g(r) out to the minimum after the first peak, on the finer steps. A peak under 0.8 doesn't count, and a pair is left out unless g(r), smoothed, then falls to under 1 and under 0.6 of the peak within the range gathered.

| T (K) | Pair | Peak (Å) | Height | Minimum (Å) | Of the second round the first | Of the first round the second |
| --- | --- | --- | --- | --- | --- | --- |
| 1530 | B–B | 2.48 | 3.8 | 3.00 | 2.68 | 2.68 |
| 1750 | B–B | 2.43 | 3.7 | 3.00 | 2.63 | 2.63 |
| 1970 | B–B | 2.48 | 3.6 | 3.05 | 2.62 | 2.62 |
| 1530 | B–O | 1.38 | 16.8 | 2.05 | 3.05 | 1.75 |
| 1750 | B–O | 1.38 | 16.5 | 2.00 | 3.04 | 1.73 |
| 1970 | B–O | 1.38 | 15.5 | 2.00 | 3.01 | 1.72 |
| 1530 | B–Mg | 2.98 | 2.7 | 3.85 | 0.51 | 6.17 |
| 1750 | B–Mg | 3.03 | 2.8 | 3.90 | 0.52 | 6.20 |
| 1970 | B–Mg | 3.03 | 2.6 | 3.85 | 0.47 | 5.59 |
| 1530 | B–Hg | 2.98 | 1.8 | 4.35 | 1.24 | 7.43 |
| 1750 | B–Hg | 2.88 | 1.8 | 3.60 | 0.59 | 3.56 |
| 1970 | B–Hg | 2.93 | 1.8 | 4.30 | 1.10 | 6.58 |
| 1530 | O–O | 2.38 | 4.4 | 2.80 | 3.99 | 3.99 |
| 1750 | O–O | 2.38 | 4.4 | 2.85 | 3.99 | 3.99 |
| 1970 | O–O | 2.38 | 4.0 | 2.85 | 3.95 | 3.95 |
| 1530 | O–Mg | 1.93 | 5.0 | 2.80 | 0.24 | 5.05 |
| 1750 | O–Mg | 2.02 | 4.3 | 2.80 | 0.23 | 4.76 |
| 1970 | O–Mg | 1.98 | 4.5 | 2.90 | 0.23 | 4.82 |
| 1530 | O–Hg | 2.02 | 3.4 | 2.45 | 0.22 | 2.27 |
| 1750 | O–Hg | 2.02 | 3.5 | 2.50 | 0.23 | 2.36 |
| 1970 | O–Hg | 2.02 | 3.2 | 2.55 | 0.24 | 2.50 |
| 1530 | Mg–Mg | 3.08 | 5.5 | 4.60 | 1.28 | 1.28 |
| 1750 | Mg–Mg | 3.28 | 3.0 | 4.65 | 0.71 | 0.71 |
| 1530 | Mg–Hg | 3.33 | 2.3 | 4.75 | 1.69 | 0.85 |
| 1750 | Mg–Hg | 3.33 | 1.9 | 4.65 | 1.47 | 0.74 |
| 1970 | Mg–Hg | 3.58 | 2.3 | 4.80 | 1.84 | 0.92 |
| 1530 | Hg–Hg | 3.73 | 1.6 | 5.60 | 2.51 | 2.51 |

## Diffusion

The mean squared displacement of B, in Å²:

| Time (ps) | 1530 K | 1750 K | 1970 K |
| --- | --- | --- | --- |
| 0.1 | 0.26 | 0.31 | 0.36 |
| 0.2 | 0.51 | 0.63 | 0.73 |
| 0.3 | 0.67 | 0.86 | 1.01 |
| 0.4 | 0.77 | 1.03 | 1.21 |
| 0.7 | 0.95 | 1.38 | 1.60 |
| 1.2 | 1.06 | 1.66 | 1.91 |
| 1.9 | 1.18 | 1.92 | 2.21 |
| 3.1 | 1.37 | 2.38 | 2.64 |
| 5.0 | 1.60 | 2.99 | 3.25 |
| 7.5 | 1.85 | 3.78 | 3.96 |
| 10.0 | 2.13 | 4.37 | 4.61 |
| 12.5 | 2.45 | 5.06 | 5.47 |
| 15.0 | 2.69 | 5.73 | 6.14 |
| 17.5 | 2.82 | 6.30 | 6.86 |
| 20.0 | 2.93 | 7.06 | 7.45 |

The mean squared displacement of O, in Å²:

| Time (ps) | 1530 K | 1750 K | 1970 K |
| --- | --- | --- | --- |
| 0.1 | 0.47 | 0.57 | 0.67 |
| 0.2 | 0.80 | 1.00 | 1.19 |
| 0.3 | 1.00 | 1.29 | 1.53 |
| 0.4 | 1.14 | 1.52 | 1.79 |
| 0.7 | 1.39 | 1.97 | 2.31 |
| 1.2 | 1.54 | 2.33 | 2.73 |
| 1.9 | 1.72 | 2.66 | 3.14 |
| 3.1 | 1.98 | 3.22 | 3.73 |
| 5.0 | 2.28 | 4.00 | 4.55 |
| 7.5 | 2.64 | 4.95 | 5.51 |
| 10.0 | 2.99 | 5.78 | 6.41 |
| 12.5 | 3.39 | 6.69 | 7.48 |
| 15.0 | 3.73 | 7.57 | 8.36 |
| 17.5 | 3.94 | 8.34 | 9.31 |
| 20.0 | 4.09 | 9.32 | 10.22 |

The mean squared displacement of Mg, in Å²:

| Time (ps) | 1530 K | 1750 K | 1970 K |
| --- | --- | --- | --- |
| 0.1 | 0.36 | 0.49 | 0.57 |
| 0.2 | 0.55 | 0.82 | 0.95 |
| 0.3 | 0.68 | 1.08 | 1.26 |
| 0.4 | 0.79 | 1.26 | 1.51 |
| 0.7 | 1.03 | 1.70 | 2.05 |
| 1.2 | 1.23 | 2.26 | 2.72 |
| 1.9 | 1.46 | 2.90 | 3.49 |
| 3.1 | 1.89 | 3.98 | 4.77 |
| 5.0 | 2.56 | 5.49 | 6.71 |
| 7.5 | 3.59 | 7.47 | 9.32 |
| 10.0 | 4.33 | 9.56 | 12.06 |
| 12.5 | 5.39 | 10.51 | 14.40 |
| 15.0 | 5.83 | 12.80 | 16.61 |
| 17.5 | 6.49 | 13.77 | 18.30 |
| 20.0 | 7.20 | 15.74 | 20.12 |

The mean squared displacement of Hg, in Å²:

| Time (ps) | 1530 K | 1750 K | 1970 K |
| --- | --- | --- | --- |
| 0.1 | 0.15 | 0.18 | 0.20 |
| 0.2 | 0.47 | 0.56 | 0.63 |
| 0.3 | 0.79 | 0.98 | 1.11 |
| 0.4 | 1.06 | 1.37 | 1.54 |
| 0.7 | 1.47 | 2.12 | 2.42 |
| 1.2 | 1.63 | 2.68 | 3.14 |
| 1.9 | 1.85 | 3.23 | 3.89 |
| 3.1 | 2.30 | 4.36 | 5.13 |
| 5.0 | 2.92 | 5.98 | 6.87 |
| 7.5 | 3.80 | 7.90 | 8.83 |
| 10.0 | 4.72 | 10.00 | 11.22 |
| 12.5 | 5.71 | 11.58 | 13.44 |
| 15.0 | 6.40 | 13.98 | 15.04 |
| 17.5 | 7.28 | 15.92 | 16.67 |
| 20.0 | 7.42 | 17.38 | 19.28 |

D is a sixth of the slope between a tenth and four tenths of the run, with an error from resampling the atoms. The table has it in 10⁻⁵ cm²/s, which is a tenth of an Å²/ps.

| Element | 1530 K | 1750 K | 1970 K |
| --- | --- | --- | --- |
| B | under 0.15 ± 0.01 | 0.44 ± 0.03 | 0.47 ± 0.03 |
| O | 0.21 ± 0.02 | 0.58 ± 0.04 | 0.63 ± 0.04 |
| Mg | 0.50 ± 0.14 | 1.11 ± 0.18 | 1.49 ± 0.45 |
| Hg | 0.53 ± 0.10 | 1.29 ± 0.23 | 1.35 ± 0.15 |

At 1530 K some element had moved under 2 Å by the end of that stretch. The melt is then too thick, or too near a glass, for a viscosity from a run this short, and the small values of D are upper limits.

No ionic conductivity is given for a run that isn't fluid, or in which 3% of the anions or more are bonded to one another.

## Ionic conductivity

If the ions moved independently with their nominal charges, σ would be Σ N q² D / (V kT), which is 16.02 S/cm when q is in e, D in Å²/ps, V in Å³ and kT in eV. At 1750 K that is 16.02 × (144 × 3² × 0.0443 + 252 × 2² × 0.0584 + 12 × 2² × 0.1110 + 24 × 2² × 0.1291)/(6475 × 0.1508) = 2.20 S/cm. Ions that are bound in a complex move together and carry less. So the second value uses the growth of the squared total dipole, Σ q r, between 1 and 3 ps, in the place of 6 t Σ N q² D. Its error is from five blocks.

| T (K) | Independent (S/cm) | Dipole's growth over 6 t V (e²/Å ps) | Together (S/cm) |
| --- | --- | --- | --- |
| 1750 | 2.20 ± 0.10 | 1.97e-3 ± 5.44e-4 | 0.21 ± 0.06 |
| 1970 | 2.11 ± 0.09 | 3.06e-3 ± 5.61e-4 | 0.29 ± 0.05 |

## Viscosity

The viscosity is V/kT times the integral of a shear stress's correlation with itself. Five independent shear stresses were followed, each in two halves of the run, and the error is the standard error of those ten. The table has the integral in mPa s against its upper limit.

| Limit (ps) | 1530 K | 1750 K | 1970 K |
| --- | --- | --- | --- |
| 0.2 | 1.89 ± 0.20 | 1.54 ± 0.13 | 1.56 ± 0.15 |
| 0.4 | 2.67 ± 0.33 | 2.09 ± 0.24 | 2.21 ± 0.30 |
| 0.6 | 3.45 ± 0.50 | 2.54 ± 0.34 | 2.72 ± 0.39 |
| 0.8 | 4.01 ± 0.67 | 2.91 ± 0.43 | 3.14 ± 0.50 |
| 1.0 | 4.65 ± 0.86 | 3.36 ± 0.48 | 3.61 ± 0.65 |
| 1.2 | 5.20 ± 1.08 | 3.72 ± 0.58 | 4.03 ± 0.80 |
| 1.4 | 5.68 ± 1.27 | 4.04 ± 0.67 | 4.37 ± 0.96 |
| 1.6 | 6.30 ± 1.47 | 4.36 ± 0.68 | 4.68 ± 1.09 |
| 1.8 | 6.75 ± 1.63 | 4.62 ± 0.74 | 5.00 ± 1.24 |
| 2.0 | 7.21 ± 1.83 | 4.82 ± 0.78 | 5.31 ± 1.40 |
| 2.2 | 7.71 ± 2.02 | 5.08 ± 0.83 | 5.59 ± 1.56 |
| 2.4 | 8.20 ± 2.20 | 5.32 ± 0.89 | 5.85 ± 1.71 |
| 2.6 | 8.65 ± 2.42 | 5.57 ± 0.94 | 6.09 ± 1.81 |
| 2.8 | 9.05 ± 2.58 | 5.70 ± 0.96 | 6.27 ± 1.91 |
| 3.0 | 9.47 ± 2.79 | 5.86 ± 0.97 | 6.45 ± 2.00 |
| 3.2 | 9.89 ± 2.98 | 6.07 ± 1.00 | 6.68 ± 2.09 |
| 3.4 | 10.22 ± 3.17 | 6.34 ± 1.02 | 6.81 ± 2.20 |
| 3.6 | 10.63 ± 3.37 | 6.44 ± 1.03 | 7.04 ± 2.28 |
| 3.8 | 10.95 ± 3.55 | 6.58 ± 1.08 | 7.31 ± 2.39 |
| 4.0 | 11.26 ± 3.69 | 6.63 ± 1.07 | 7.61 ± 2.45 |

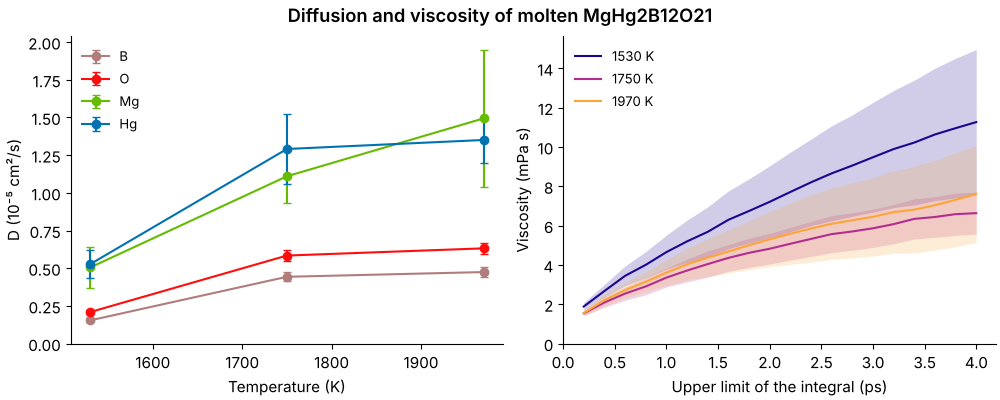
Each element's diffusion coefficient in molten MgHg2B12O21 against temperature (left), and the Green–Kubo integral of its shear stress with its standard error (right). Its noise grows with the limit, so a viscosity is read from the first stretch that rises by under 15%, if there is one, and leaves out any later drift.

Noise grows with the limit, so the value taken is the mean over the first stretch, from 0.6, 1, 1.4 or 2 ps to twice that, in which the integral rises by under 15%. Half that stretch's change is added to its error in quadrature. Failing such a stretch the last is used, and gives only a lower limit if the rise is larger than the error. At 1530 K it is not resolved. At 1750 K it is over 5.86 ± 1.32 mPa s, from 2 to 4 ps. At 1970 K it is 6.45 ± 2.29 mPa s, from 2 to 4 ps.
